# Powder patterns and thermal motion: Na5Zn3CuSi3Se3Cl18, polymorph F1

DFT here is VASP in r²SCAN+rVV10.

The nominal charges in Na5Zn3CuSi3Se3Cl18 are Na +1, Zn +2, Cu +1, Si +4, Se -2 and Cl -1.

The phonons here are calculated in the learned interatomic potential that was used for the structure search.

A powder pattern is how a laboratory would recognise the phase. The lines' places follow from the cell by Bragg's law, λ = 2d sin θ, and their strengths from the structure factor F = Σ f·exp(−2π² g·U·g)·exp(2πi g·r), summed over the atoms. Here g is the reciprocal vector of length 1/d, r an atom's place, U its tensor of mean square displacements, and f its scattering strength. For X-rays f starts at the atomic number and falls with sin θ/λ, and for neutrons it's a fixed length, which doesn't grow with the atomic number. Both come from standard tables for neutral, natural atoms. The wavelength is set to λ = 1.5406 Å (copper Kα₁) throughout.

Polymorph F1's values are those of ordering F1-1 (P1, 33 atoms) alone. It stands for 100% of the weight at 300 K, which is its own and that of any other orderings that weren't calculated and are assigned to it. It is periodic, so disorder among the sites isn't included.

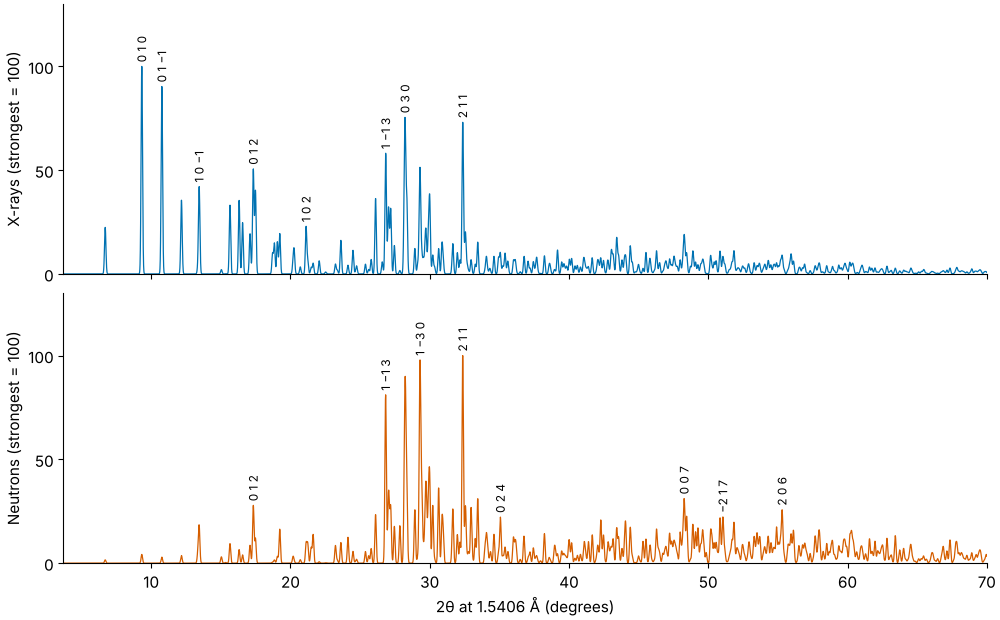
The calculated powder pattern of F1, for X-rays (top) and neutrons (bottom). Lines are given a full width of 0.12°, and some strong peaks are labelled, in the conventional cell of F1, by the reflection that adds the most at their top.

## Polymorph F1

DFT's static cell, in P1, has a = 6.811, b = 9.543 and c = 13.345 Å, with α = 95.3°, β = 102.2° and γ = 97.7°. The thermal strain comes from the learned potential's phonons in twelve strained cells. To first order it is the elastic compliance times Σ E·γ/V, where E is a mode's energy with its zero-point part, γ its Grüneisen tensor and V the volume. At 300 K that gives 1.03%, 1.01% and 2.14% along a, b and c. The cell then has a = 6.881, b = 9.640 and c = 13.630 Å, with α = 95.5°, β = 102.7° and γ = 97.6°, which is 4.0% larger in volume. The fractional coordinates are left as DFT's.

### Thermal motion

An atom of mass m has U = Σ E·e·e*/(m·ω²), averaged over the mesh's wave vectors and summed over the branches, where E is a mode's energy with its zero-point part and e the atom's part of its eigenvector. These come from the learned potential's harmonic phonons, on a mesh of 12×8×6. A finite mesh misses a little of the longest waves' motion. At 300 K the distinct sites have the following, in Å², with B = 8π²U for the mean.

| Element and Wyckoff letter | x | y | z | Least U | Middle | Greatest | Mean U | B |
| --- | --- | --- | --- | --- | --- | --- | --- | --- |
| Na a | 0.4474 | 0.8742 | 0.2661 | 0.0262 | 0.0581 | 0.0829 | 0.0557 | 4.40 |
| Na a | 0.9698 | 0.4329 | 0.6732 | 0.0409 | 0.0480 | 0.1521 | 0.0803 | 6.34 |
| Na a | 0.7284 | 0.9530 | 0.6149 | 0.0258 | 0.0539 | 0.1869 | 0.0889 | 7.02 |
| Na a | 0.2086 | 0.0900 | 0.4879 | 0.0301 | 0.0374 | 0.0548 | 0.0408 | 3.22 |
| Na a | 0.1185 | 0.3650 | 0.2992 | 0.0400 | 0.0530 | 0.0733 | 0.0555 | 4.38 |
| Si a | 0.4834 | 0.6777 | 0.8436 | 0.0245 | 0.0315 | 0.0392 | 0.0318 | 2.51 |
| Si a | 0.6640 | 0.5231 | 0.3022 | 0.0257 | 0.0273 | 0.0403 | 0.0311 | 2.45 |
| Si a | 0.1159 | 0.2261 | 0.9589 | 0.0274 | 0.0346 | 0.0368 | 0.0329 | 2.60 |
| Cl a | 0.5685 | 0.6160 | 0.1722 | 0.0258 | 0.0488 | 0.0820 | 0.0522 | 4.12 |
| Cl a | 0.4187 | 0.5376 | 0.7097 | 0.0269 | 0.0614 | 0.0872 | 0.0585 | 4.62 |
| Cl a | 0.7379 | 0.6316 | 0.9353 | 0.0283 | 0.0504 | 0.0690 | 0.0492 | 3.88 |
| Cl a | 0.2459 | 0.6328 | 0.9137 | 0.0307 | 0.0423 | 0.0792 | 0.0507 | 4.00 |
| Cl a | 0.3925 | 0.2969 | 0.9306 | 0.0308 | 0.0507 | 0.1047 | 0.0621 | 4.90 |
| Cl a | 0.0846 | 0.3555 | 0.0851 | 0.0329 | 0.0500 | 0.1390 | 0.0740 | 5.84 |
| Cl a | 0.8873 | 0.2757 | 0.8448 | 0.0278 | 0.0501 | 0.0673 | 0.0484 | 3.82 |
| Cl a | 0.7808 | 0.9847 | 0.4137 | 0.0270 | 0.0284 | 0.0437 | 0.0330 | 2.61 |
| Cl a | 0.0831 | 0.3448 | 0.4959 | 0.0246 | 0.0361 | 0.0381 | 0.0329 | 2.60 |
| Cl a | 0.6074 | 0.2482 | 0.5638 | 0.0288 | 0.0383 | 0.0959 | 0.0543 | 4.29 |
| Cl a | 0.1143 | 0.0929 | 0.6787 | 0.0286 | 0.0339 | 0.0756 | 0.0461 | 3.64 |
| Cl a | 0.9277 | 0.7160 | 0.6671 | 0.0261 | 0.0604 | 0.1036 | 0.0634 | 5.00 |
| Cl a | 0.3367 | 0.8457 | 0.5305 | 0.0278 | 0.0302 | 0.0451 | 0.0344 | 2.71 |
| Cl a | 0.0916 | 0.7364 | 0.1574 | 0.0268 | 0.0329 | 0.0562 | 0.0386 | 3.05 |
| Cl a | 0.1907 | 0.0894 | 0.2781 | 0.0253 | 0.0367 | 0.0560 | 0.0393 | 3.10 |
| Cl a | 0.6571 | 0.9708 | 0.1200 | 0.0239 | 0.0355 | 0.0470 | 0.0355 | 2.80 |
| Cl a | 0.9367 | 0.6363 | 0.3802 | 0.0260 | 0.0414 | 0.0727 | 0.0467 | 3.69 |
| Cl a | 0.4653 | 0.5644 | 0.3956 | 0.0310 | 0.0619 | 0.1168 | 0.0699 | 5.52 |
| Cu a | 0.4239 | 0.9670 | 0.9719 | 0.0343 | 0.0390 | 0.0440 | 0.0391 | 3.09 |
| Zn a | 0.7555 | 0.2238 | 0.4268 | 0.0271 | 0.0294 | 0.0356 | 0.0307 | 2.42 |
| Zn a | 0.9936 | 0.9473 | 0.1316 | 0.0238 | 0.0344 | 0.0365 | 0.0316 | 2.49 |
| Zn a | 0.2124 | 0.8730 | 0.6778 | 0.0232 | 0.0323 | 0.0538 | 0.0364 | 2.88 |
| Se a | 0.0814 | 0.9932 | 0.9668 | 0.0283 | 0.0296 | 0.0337 | 0.0305 | 2.41 |
| Se a | 0.5207 | 0.9047 | 0.8147 | 0.0231 | 0.0292 | 0.0424 | 0.0316 | 2.49 |
| Se a | 0.6602 | 0.2956 | 0.2567 | 0.0242 | 0.0283 | 0.0528 | 0.0351 | 2.77 |

| T (K) | Mean U of Na | Mean U of Si | Mean U of Cl | Mean U of Cu | Mean U of Zn | Mean U of Se |
| --- | --- | --- | --- | --- | --- | --- |
| 0 | 0.0076 | 0.0033 | 0.0052 | 0.0039 | 0.0031 | 0.0028 |
| 100 | 0.0229 | 0.0115 | 0.0174 | 0.0136 | 0.0115 | 0.0112 |
| 200 | 0.0433 | 0.0216 | 0.0332 | 0.0263 | 0.0221 | 0.0217 |
| 300 | 0.0642 | 0.0319 | 0.0494 | 0.0391 | 0.0329 | 0.0324 |
| 400 | 0.0853 | 0.0423 | 0.0656 | 0.0521 | 0.0437 | 0.0431 |
| 600 | 0.1276 | 0.0632 | 0.0982 | 0.0780 | 0.0655 | 0.0646 |
| 900 | 0.1911 | 0.0946 | 0.1472 | 0.1168 | 0.0982 | 0.0968 |

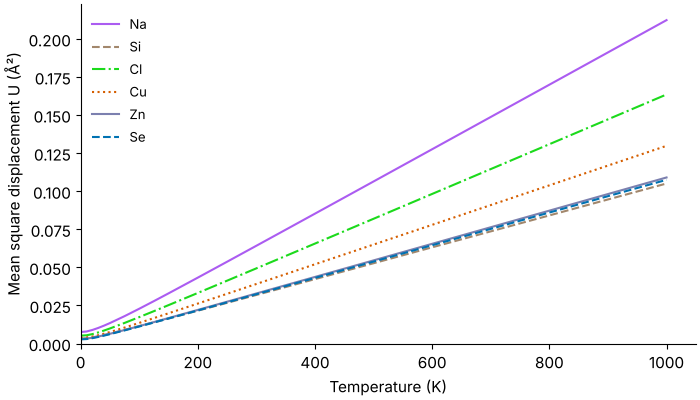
The harmonic mean square displacement along one direction in F1, averaged over directions and over each element's atoms. What remains at 0 K is zero-point motion.

### The strongest X-ray line, worked through

For 0 1 0, d = 9.4752 Å, so 2θ = 9.33° and sin θ/λ = 0.0528 per Å. Each element's sum is over its atoms in the calculated cell of 33, and holds their phases and thermal factors.

| Element | f (electrons) | Sum, real part | Imaginary part |
| --- | --- | --- | --- |
| Na | 10.53 | 0.903 | 0.690 |
| Si | 13.38 | −1.270 | −0.054 |
| Cl | 16.46 | −2.300 | −0.954 |
| Cu | 28.40 | 0.970 | −0.204 |
| Zn | 29.34 | 1.792 | −0.051 |
| Se | 33.21 | 1.531 | 0.353 |

Adding f times each sum gives |F| = 85.7 electrons. The line's strength is |F|² times the number of equivalent reflections, 2, times the Lorentz and polarisation factor (1 + cos²2θ)/(sin²θ·cos θ) = 299.6. Neutrons have the same form without the factor 1 + cos²2θ.

### Lines

From 2θ = 3.1° to 70°, 507 distinct reflections reach 1% of the strongest for X-rays or for neutrons. These are the 150 strongest. Reflections that overlap are listed apart.

| h k l | d (Å) | 2θ (°) | Equivalents | X-ray F (electrons) | X-ray strength (strongest = 100) | Neutron F (fm) | Neutron strength (strongest = 100) |
| --- | --- | --- | --- | --- | --- | --- | --- |
| 0 0 1 | 13.1845 | 6.70 | 2 | 29.1 | 22.4 | 3.7 | 1.6 |
| 0 1 0 | 9.4752 | 9.33 | 2 | 85.7 | 100.0 | 8.3 | 4.3 |
| 0 1 −1 | 8.2111 | 10.77 | 2 | 94.2 | 90.3 | 7.9 | 3.0 |
| 0 1 1 | 7.2643 | 12.17 | 2 | 66.9 | 35.5 | 10.1 | 3.8 |
| 0 0 2 | 6.5923 | 13.42 | 2 | 32.2 | 6.7 | 12.2 | 4.5 |
| 1 0 −1 | 6.5778 | 13.45 | 2 | 74.4 | 35.9 | 21.7 | 14.3 |
| −1 1 1 | 5.6551 | 15.66 | 2 | 83.5 | 33.2 | 20.7 | 9.7 |
| 1 0 1 | 5.4290 | 16.31 | 2 | 90.0 | 35.4 | 18.0 | 6.7 |
| 1 0 −2 | 5.3481 | 16.56 | 2 | 76.3 | 24.7 | 14.2 | 4.1 |
| 1 1 −1 | 5.1826 | 17.10 | 2 | 69.7 | 19.3 | 21.6 | 8.9 |
| 0 1 2 | 5.1119 | 17.33 | 2 | 112.6 | 49.0 | 39.2 | 28.4 |
| 1 1 0 | 5.0672 | 17.49 | 2 | 102.4 | 39.8 | 25.9 | 12.2 |
| 0 2 0 | 4.7376 | 18.71 | 2 | 54.2 | 9.7 | 5.6 | 0.5 |
| −1 1 2 | 4.7047 | 18.85 | 2 | 67.0 | 14.6 | 10.0 | 1.6 |
| 0 2 −1 | 4.6530 | 19.06 | 2 | 69.7 | 15.5 | 14.7 | 3.3 |
| 1 1 −2 | 4.6116 | 19.23 | 2 | 78.9 | 19.4 | 33.4 | 16.9 |
| 1 1 1 | 4.3783 | 20.27 | 2 | 61.1 | 10.5 | 7.5 | 0.8 |
| 1 0 2 | 4.2035 | 21.12 | 2 | 89.9 | 20.8 | 23.7 | 7.1 |
| 1 −2 0 | 4.1797 | 21.24 | 2 | 49.0 | 6.1 | 27.5 | 9.4 |
| 1 −1 2 | 4.1319 | 21.49 | 2 | 34.9 | 3.0 | 24.2 | 7.1 |
| 0 2 −2 | 4.1055 | 21.63 | 2 | 45.9 | 5.2 | 34.3 | 14.1 |
| −1 2 1 | 4.0257 | 22.06 | 2 | 51.9 | 6.3 | 7.7 | 0.7 |
| 1 1 −3 | 3.8259 | 23.23 | 2 | 47.4 | 4.7 | 28.9 | 8.7 |
| −1 1 3 | 3.7637 | 23.62 | 2 | 89.1 | 16.2 | 31.8 | 10.2 |
| 1 2 −1 | 3.6854 | 24.13 | 2 | 46.5 | 4.2 | 36.4 | 12.8 |
| 0 2 2 | 3.6321 | 24.49 | 2 | 77.6 | 11.4 | 24.9 | 5.9 |
| 0 2 −3 | 3.4509 | 25.80 | 2 | 64.2 | 7.0 | 29.1 | 7.3 |
| 2 0 −1 | 3.4099 | 26.11 | 2 | 148.4 | 36.4 | 53.8 | 24.1 |
| 1 −1 3 | 3.3207 | 26.83 | 2 | 139.6 | 30.4 | 87.2 | 60.3 |
| 1 0 3 | 3.3193 | 26.84 | 2 | 114.3 | 20.3 | 48.0 | 18.3 |
| 2 0 0 | 3.3137 | 26.88 | 2 | 89.2 | 12.3 | 34.6 | 9.4 |
| 0 0 4 | 3.2961 | 27.03 | 2 | 101.1 | 15.7 | 53.1 | 22.0 |
| 2 −1 0 | 3.2946 | 27.04 | 2 | 91.8 | 12.9 | 27.2 | 5.8 |
| 2 0 −2 | 3.2889 | 27.09 | 2 | 60.8 | 5.6 | 38.7 | 11.6 |
| 1 0 −4 | 3.2760 | 27.20 | 2 | 142.0 | 30.5 | 57.7 | 25.8 |
| 0 1 −4 | 3.2454 | 27.46 | 2 | 96.1 | 13.7 | 49.1 | 18.3 |
| −2 1 2 | 3.2005 | 27.85 | 2 | 34.0 | 1.7 | 50.2 | 18.6 |
| 0 3 −1 | 3.1651 | 28.17 | 2 | 134.9 | 25.6 | 60.8 | 26.7 |
| 0 3 0 | 3.1584 | 28.23 | 2 | 201.4 | 56.7 | 91.6 | 60.4 |
| 1 2 −3 | 3.1529 | 28.28 | 2 | 69.4 | 6.7 | 63.2 | 28.6 |
| 1 1 −4 | 3.1447 | 28.36 | 2 | 154.3 | 33.0 | 66.4 | 31.4 |
| 2 1 −1 | 3.0837 | 28.93 | 2 | 76.9 | 7.9 | 55.6 | 21.3 |
| −1 1 4 | 3.0498 | 29.26 | 2 | 118.3 | 18.1 | 62.3 | 26.1 |
| 1 −3 0 | 3.0444 | 29.31 | 2 | 172.0 | 38.2 | 107.3 | 77.2 |
| 0 2 3 | 3.0333 | 29.42 | 2 | 86.0 | 9.5 | 72.4 | 34.9 |
| 2 1 −2 | 3.0213 | 29.54 | 2 | 73.0 | 6.8 | 34.7 | 8.0 |
| 2 0 −3 | 3.0097 | 29.66 | 2 | 83.6 | 8.8 | 46.4 | 14.1 |
| 0 3 −2 | 3.0028 | 29.73 | 2 | 116.7 | 17.1 | 68.2 | 30.3 |
| 0 1 4 | 2.9959 | 29.80 | 2 | 50.3 | 3.2 | 43.9 | 12.5 |
| 0 3 1 | 2.9857 | 29.90 | 2 | 101.1 | 12.6 | 38.7 | 9.7 |
| 2 1 0 | 2.9843 | 29.92 | 2 | 66.2 | 5.4 | 54.7 | 19.3 |
| 1 −3 1 | 2.9764 | 30.00 | 2 | 148.5 | 27.1 | 67.4 | 29.1 |
| 1 −2 3 | 2.9763 | 30.00 | 2 | 66.2 | 5.4 | 35.0 | 7.8 |
| −1 3 1 | 2.9564 | 30.21 | 2 | 48.4 | 2.8 | 37.8 | 9.0 |
| −2 2 1 | 2.9550 | 30.22 | 2 | 72.0 | 6.3 | 56.0 | 19.8 |
| −2 1 3 | 2.9157 | 30.64 | 2 | 102.1 | 12.2 | 77.9 | 37.4 |
| 1 2 2 | 2.8932 | 30.88 | 2 | 110.4 | 14.1 | 57.9 | 20.4 |
| 0 2 −4 | 2.8853 | 30.97 | 2 | 67.2 | 5.2 | 46.5 | 13.1 |
| 2 1 −3 | 2.8235 | 31.66 | 2 | 108.2 | 12.8 | 63.1 | 23.1 |
| 2 −2 1 | 2.7960 | 31.98 | 2 | 97.8 | 10.2 | 49.9 | 14.2 |
| 1 −3 2 | 2.7803 | 32.17 | 2 | 79.8 | 6.7 | 42.9 | 10.4 |
| 2 1 1 | 2.7638 | 32.37 | 2 | 253.2 | 66.9 | 134.1 | 100.0 |
| 1 2 −4 | 2.7593 | 32.42 | 2 | 99.5 | 10.3 | 31.2 | 5.4 |
| 1 3 −1 | 2.7493 | 32.54 | 2 | 68.1 | 4.8 | 37.6 | 7.8 |
| −1 3 2 | 2.7478 | 32.56 | 2 | 101.5 | 10.6 | 45.7 | 11.5 |
| 2 −1 2 | 2.7456 | 32.59 | 2 | 72.9 | 5.5 | 44.1 | 10.7 |
| 0 3 2 | 2.7155 | 32.96 | 2 | 41.8 | 1.8 | 39.0 | 8.2 |
| 2 0 2 | 2.7145 | 32.97 | 2 | 71.5 | 5.1 | 59.8 | 19.2 |
| 1 3 0 | 2.6906 | 33.27 | 2 | 68.1 | 4.6 | 40.0 | 8.4 |
| 1 0 −5 | 2.6770 | 33.45 | 2 | 125.5 | 15.3 | 78.0 | 31.9 |
| 0 0 5 | 2.6369 | 33.97 | 2 | 36.9 | 1.3 | 37.2 | 7.0 |
| 0 1 −5 | 2.6292 | 34.07 | 2 | 91.1 | 7.7 | 50.5 | 12.9 |
| 1 1 −5 | 2.6223 | 34.17 | 2 | 36.5 | 1.2 | 35.5 | 6.3 |
| −2 1 4 | 2.5894 | 34.61 | 2 | 96.0 | 8.3 | 52.7 | 13.6 |
| 2 −2 2 | 2.5661 | 34.94 | 2 | 92.1 | 7.5 | 32.0 | 4.9 |
| 0 2 4 | 2.5560 | 35.08 | 2 | 75.4 | 5.0 | 60.8 | 17.7 |
| −1 1 5 | 2.5323 | 35.42 | 2 | 81.6 | 5.7 | 36.7 | 6.3 |
| 2 −3 0 | 2.4916 | 36.02 | 2 | 74.5 | 4.6 | 40.7 | 7.6 |
| 2 2 −3 | 2.4788 | 36.21 | 2 | 34.6 | 1.0 | 36.6 | 6.0 |
| 0 3 −4 | 2.4428 | 36.76 | 2 | 58.0 | 2.7 | 49.5 | 10.8 |
| 0 2 −5 | 2.4414 | 36.78 | 2 | 87.1 | 6.0 | 25.5 | 2.9 |
| 1 2 −5 | 2.4002 | 37.44 | 2 | 88.0 | 5.9 | 42.2 | 7.6 |
| 0 4 −1 | 2.3855 | 37.68 | 2 | 98.7 | 7.3 | 26.8 | 3.0 |
| −2 2 4 | 2.3523 | 38.23 | 2 | 73.8 | 4.0 | 41.0 | 6.9 |
| 1 −4 0 | 2.3517 | 38.24 | 2 | 69.0 | 3.4 | 39.3 | 6.3 |
| 2 −2 3 | 2.3104 | 38.95 | 2 | 52.6 | 1.9 | 42.4 | 7.1 |
| −1 4 1 | 2.2978 | 39.17 | 2 | 94.9 | 6.2 | 31.4 | 3.9 |
| 1 0 −6 | 2.2506 | 40.03 | 2 | 102.2 | 6.8 | 47.2 | 8.4 |
| −2 3 3 | 2.2420 | 40.19 | 2 | 106.9 | 7.4 | 51.8 | 10.0 |
| 2 3 −2 | 2.1792 | 41.40 | 2 | 58.5 | 2.1 | 52.5 | 9.8 |
| 1 4 −1 | 2.1655 | 41.67 | 2 | 90.6 | 4.9 | 51.6 | 9.3 |
| 2 −1 4 | 2.1359 | 42.28 | 2 | 95.5 | 5.3 | 55.8 | 10.7 |
| 3 −2 0 | 2.1358 | 42.28 | 2 | 57.5 | 1.9 | 53.7 | 9.9 |
| 1 4 0 | 2.1265 | 42.48 | 2 | 92.4 | 4.9 | 61.9 | 13.0 |
| 1 3 3 | 2.1098 | 42.83 | 2 | 64.7 | 2.4 | 42.8 | 6.1 |
| 3 1 −3 | 2.0939 | 43.17 | 2 | 123.8 | 8.5 | 59.3 | 11.6 |
| 0 1 6 | 2.0825 | 43.42 | 2 | 167.6 | 15.3 | 69.8 | 15.9 |
| −3 1 4 | 2.0571 | 43.98 | 2 | 113.1 | 6.8 | 46.3 | 6.9 |
| 3 −2 1 | 2.0538 | 44.06 | 2 | 44.5 | 1.0 | 64.2 | 13.1 |
| 1 4 1 | 2.0390 | 44.39 | 2 | 153.9 | 12.3 | 70.8 | 15.7 |
| 3 1 −4 | 1.9997 | 45.31 | 2 | 73.8 | 2.7 | 59.8 | 10.8 |
| 3 −1 2 | 1.9910 | 45.52 | 2 | 120.4 | 7.1 | 47.0 | 6.6 |
| 3 0 2 | 1.9598 | 46.29 | 2 | 145.6 | 10.0 | 71.1 | 14.8 |
| 3 0 −5 | 1.9331 | 46.97 | 2 | 107.9 | 5.3 | 48.6 | 6.7 |
| 0 3 −6 | 1.9235 | 47.21 | 2 | 92.4 | 3.9 | 59.0 | 9.8 |
| 1 −2 6 | 1.9171 | 47.38 | 2 | 67.4 | 2.0 | 47.1 | 6.2 |
| 0 3 5 | 1.9071 | 47.65 | 2 | 83.1 | 3.1 | 49.7 | 6.9 |
| 2 3 2 | 1.8947 | 47.98 | 2 | 53.0 | 1.2 | 52.3 | 7.5 |
| 0 1 −7 | 1.8945 | 47.98 | 2 | 109.6 | 5.2 | 50.5 | 7.0 |
| 0 4 −5 | 1.8870 | 48.19 | 2 | 86.8 | 3.2 | 49.1 | 6.6 |
| −3 3 3 | 1.8850 | 48.24 | 2 | 81.7 | 2.9 | 47.6 | 6.2 |
| 0 0 7 | 1.8835 | 48.28 | 2 | 168.8 | 12.2 | 84.2 | 19.3 |
| 3 1 −5 | 1.8779 | 48.43 | 2 | 138.9 | 8.2 | 80.6 | 17.6 |
| −1 4 4 | 1.8759 | 48.49 | 2 | 80.9 | 2.8 | 56.1 | 8.5 |
| 2 −4 3 | 1.8619 | 48.88 | 2 | 137.7 | 7.9 | 74.4 | 14.7 |
| 1 1 6 | 1.8543 | 49.09 | 2 | 94.2 | 3.7 | 69.3 | 12.7 |
| 1 2 −7 | 1.8487 | 49.25 | 2 | 77.8 | 2.5 | 55.8 | 8.2 |
| 2 −2 5 | 1.8482 | 49.26 | 2 | 69.6 | 2.0 | 60.0 | 9.5 |
| 2 4 −1 | 1.8371 | 49.58 | 2 | 99.0 | 4.0 | 66.4 | 11.5 |
| 3 −3 2 | 1.8170 | 50.17 | 2 | 140.5 | 7.8 | 73.4 | 13.7 |
| 2 1 −7 | 1.8136 | 50.27 | 2 | 73.8 | 2.1 | 58.0 | 8.6 |
| 3 2 1 | 1.8084 | 50.42 | 2 | 119.6 | 5.6 | 60.9 | 9.4 |
| 1 −4 5 | 1.7946 | 50.84 | 2 | 126.0 | 6.1 | 67.9 | 11.5 |
| −2 4 4 | 1.7941 | 50.85 | 2 | 104.3 | 4.1 | 64.0 | 10.2 |
| −2 1 7 | 1.7882 | 51.03 | 2 | 109.4 | 4.5 | 74.0 | 13.6 |
| 1 −5 3 | 1.7870 | 51.07 | 2 | 101.7 | 3.9 | 62.0 | 9.5 |
| 2 1 5 | 1.7664 | 51.71 | 2 | 113.0 | 4.7 | 61.0 | 9.0 |
| 0 5 2 | 1.7621 | 51.84 | 2 | 136.2 | 6.8 | 73.7 | 13.1 |
| 2 4 1 | 1.7293 | 52.90 | 2 | 88.7 | 2.7 | 51.0 | 6.1 |
| −4 1 2 | 1.7172 | 53.30 | 2 | 84.5 | 2.4 | 52.8 | 6.4 |
| −4 1 1 | 1.7114 | 53.50 | 2 | 93.4 | 3.0 | 70.7 | 11.5 |
| 4 0 −2 | 1.7049 | 53.72 | 2 | 73.0 | 1.8 | 64.8 | 9.6 |
| 4 0 −3 | 1.6875 | 54.32 | 2 | 122.1 | 4.9 | 66.9 | 10.0 |
| 2 4 −5 | 1.6709 | 54.90 | 2 | 127.6 | 5.2 | 89.6 | 17.7 |
| −2 4 5 | 1.6669 | 55.05 | 2 | 97.9 | 3.1 | 62.7 | 8.6 |
| 2 −2 6 | 1.6603 | 55.28 | 2 | 74.0 | 1.7 | 52.6 | 6.0 |
| 2 0 6 | 1.6596 | 55.31 | 2 | 118.5 | 4.4 | 81.5 | 14.4 |
| 0 5 −5 | 1.6422 | 55.95 | 2 | 116.4 | 4.2 | 60.3 | 7.8 |
| 2 −5 3 | 1.6385 | 56.08 | 2 | 82.8 | 2.1 | 60.2 | 7.7 |
| 1 1 7 | 1.6372 | 56.14 | 2 | 117.6 | 4.2 | 65.0 | 9.0 |
| 4 1 −1 | 1.6273 | 56.51 | 2 | 76.8 | 1.8 | 54.8 | 6.3 |
| 1 5 2 | 1.6204 | 56.77 | 2 | 91.7 | 2.5 | 57.8 | 7.0 |
| −3 4 4 | 1.6164 | 56.92 | 2 | 122.0 | 4.4 | 61.7 | 7.9 |
| −1 3 7 | 1.5908 | 57.92 | 2 | 90.0 | 2.3 | 59.5 | 7.2 |
| 2 −5 4 | 1.5556 | 59.36 | 2 | 118.3 | 3.8 | 59.1 | 6.8 |
| 3 3 −6 | 1.5372 | 60.15 | 2 | 116.9 | 3.6 | 63.3 | 7.6 |
| −4 2 5 | 1.5344 | 60.27 | 2 | 44.5 | 0.5 | 62.6 | 7.5 |
| −3 4 5 | 1.5312 | 60.41 | 2 | 98.9 | 2.5 | 62.2 | 7.4 |
| 1 6 −2 | 1.5050 | 61.57 | 2 | 107.5 | 2.9 | 71.1 | 9.3 |
| 4 1 3 | 1.3889 | 67.37 | 2 | 96.8 | 1.9 | 69.6 | 7.8 |

## Limits

As a test, six supercells were drawn from the harmonic phonons' own distribution of displacements, with zero-point motion. This is the rms force that the harmonic constants miss in them, as a share of the whole, at the first of 100, 300 and 600 K where it passes 40%. The test's supercell is smaller than the phonons', and has harmonic constants of its own. A large share need not shift an element's mean frequency much.

| T (K) | All atoms of F1 | Na | Si | Cl | Cu | Zn | Se |
| --- | --- | --- | --- | --- | --- | --- | --- |
| 300 | 37% | 49% | 28% | 42% | 44% | 31% | 31% |
| 600 | 78% | 96% | 37% | 81% | 49% | 41% | 46% |

Texture, absorption, anomalous scattering and diffuse scattering are left out. Each ordering is periodic, so lines that come only from its order would be weaker, broader or absent in a disordered sample. In F1 78% of the rms force at 600 K isn't harmonic, so its values at that temperature and above are rough. For Na in F1 49% of the rms force isn't harmonic at 300 K, so that element's motion is rough from there. No separate long-range electric term is added to the phonons, so the splitting of longitudinal from transverse optical modes is missing at Γ and rough near it.
